# The electronic structure of KGdAl8O14, state by state (part 2 of 2)

The nominal charges in KGdAl8O14 are K +1, Gd +3, Al +3 and O -2. A search with a learned interatomic potential found its low states, of which a few were chosen to stand for the rest. The states were relaxed in DFT (VASP 6.6.1, r²SCAN+rVV10, PAW, a cutoff of 600 eV, no spin-orbit coupling and no U), keeping their symmetry. They were picked by the potential's energies, as the lowest states of the close polymorphs and of some unlike ones, with samples of the orderings, so some low states are left out. The relaxations used a coarser k-mesh than the final energies and bands. Spins started parallel, so other magnetic orders weren't tried here. A structure is given by its space group, its conventional cell in Å and degrees, and one atom of each site, with its Wyckoff position and fractional coordinates. Wave vectors and meshes refer to the primitive cell that was calculated, which isn't always the one printed. An atom's neighbours are those within 1.2 times the distance of its nearest, with each distance scaled by the two atoms' covalent radii, and any within the sum of those radii.

F3-2, an ordering of polymorph F3, has 48 atoms in the cell that was calculated.
Its relaxation, from the learned potential's structure, with the volume in Å³/atom, the pressure in GPa, the largest force in eV/Å and the energy in meV/atom above the last step's:
10.966 +0.80 0.140 +0.20
11.006 -0.06 0.031 0.00
Relaxed:
P1; a 4.829, b 8.440, c 13.843, α 72.3, β 80.0, γ 90.0
K 0.254 0.601 0.000
K 0.254 0.226 0.000
Gd 0.989 0.997 0.502
Gd 0.518 0.498 0.499
Al 0.936 0.598 0.632
Al 0.689 0.347 0.133
Al 0.821 0.481 0.866
Al 0.571 0.230 0.368
Al 0.385 0.713 0.736
Al 0.126 0.120 0.256
Al 0.382 0.375 0.744
Al 0.122 0.449 0.263
Al 0.432 0.097 0.634
Al 0.189 0.848 0.133
Al 0.322 0.980 0.868
Al 0.064 0.732 0.366
Al 0.884 0.211 0.739
Al 0.627 0.620 0.253
Al 0.880 0.874 0.748
Al 0.622 0.950 0.262
O 0.517 0.161 0.501
O 0.759 0.414 0.999
O 0.753 0.770 0.654
O 0.835 0.489 0.184
O 0.322 0.324 0.182
O 0.291 0.585 0.649
O 0.238 0.909 0.650
O 0.326 0.651 0.186
O 0.510 0.835 0.815
O 0.891 0.559 0.348
O 0.943 0.236 0.347
O 0.504 0.507 0.817
O 0.020 0.674 0.814
O 0.408 0.422 0.348
O 0.972 0.663 0.499
O 0.251 0.914 0.001
O 0.254 0.274 0.650
O 0.330 0.989 0.186
O 0.827 0.821 0.191
O 0.786 0.082 0.654
O 0.739 0.409 0.654
O 0.829 0.153 0.185
O 0.015 0.338 0.814
O 0.391 0.063 0.348
O 0.437 0.733 0.350
O 0.018 0.011 0.811
O 0.516 0.175 0.815
O 0.904 0.926 0.349
K has 9 O at 2.63–2.97 Å; Gd has 8 or 9 O at 2.43–2.89 Å (uncounted ones from 2.98); Al has 4 or 6 O at 1.71–1.98 Å.
By those neighbours, the K polyhedra share corners and faces with one another and form sheets; the Gd polyhedra share corners with one another and form sheets; the Al polyhedra share corners and edges with one another and form a three-dimensional network. All the bonds between cations and anions together form a three-dimensional network.

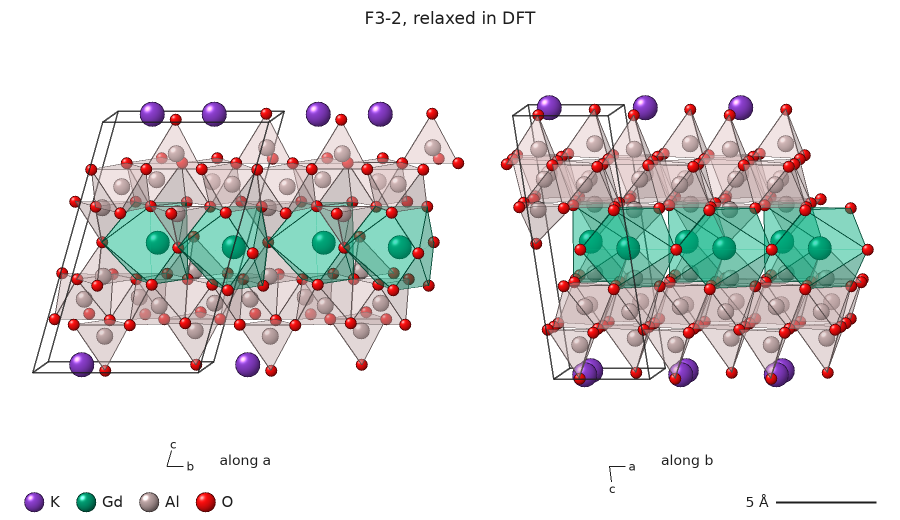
F3-2, relaxed in DFT, seen along a (left) and along b (right), with its conventional cell outlined. Polyhedra are drawn round Gd and Al, and the bonds of K are left out.

Volume 11.01 Å³/atom. Energy +14.5 meV/atom above DFT's lowest, where the learned potential had +14.2 above its own lowest of these.
On the final k-mesh, 3×2×1, the largest force is 0.012 eV/Å.
The gap is 3.25 eV, and the smallest direct one 3.26 eV.
The valence top lies at k = (0.000, 0.000, 0.000) in the calculated cell's axes in the up spin, and is 99% O p. Its inverse masses along x, y and z are 0.86, 0.04 and 0.25 per electron mass.
The conduction bottom lies at k = (0.333, 0.000, 0.000) in the calculated cell's axes in the down spin, and is 100% Gd f. Its inverse masses along x, y and z are 0.01, 0.01 and 0.00 per electron mass.
The net moment's size is 14.00 μB for the 48 atoms, with Gd 6.43 in the atoms' spheres.
The relaxation and the bands in r²SCAN+rVV10 took 3482 s on 60 CPU cores (AMD EPYC).
The density of states per eV and atom, smeared by 0.1 eV, against the energy in eV from the valence top. An orbital's share counts only what lies in the atoms' spheres. Energies with no states are left out. Columns: total, O p, Al s, K d, Gd d, Gd f, up, down.
-6.4: 0.14 0.07 0.02 0.00 0.00 0.00 0.07 0.06
-6.2: 0.25 0.13 0.04 0.00 0.00 0.00 0.12 0.13
-6.0: 0.20 0.10 0.03 0.00 0.00 0.00 0.10 0.10
-5.8: 0.27 0.14 0.03 0.00 0.00 0.00 0.14 0.13
-5.6: 0.44 0.23 0.05 0.00 0.00 0.00 0.22 0.22
-5.4: 0.53 0.28 0.06 0.00 0.00 0.00 0.27 0.26
-5.2: 0.53 0.28 0.05 0.00 0.00 0.00 0.26 0.27
-5.0: 0.20 0.11 0.01 0.00 0.00 0.00 0.09 0.11
-4.8: 0.12 0.06 0.01 0.00 0.00 0.00 0.06 0.06
-4.6: 0.43 0.23 0.01 0.00 0.00 0.01 0.24 0.18
-4.4: 0.72 0.38 0.01 0.00 0.00 0.02 0.37 0.35
-4.2: 0.71 0.37 0.02 0.00 0.00 0.04 0.36 0.34
-4.0: 0.69 0.30 0.02 0.00 0.00 0.17 0.40 0.28
-3.8: 1.07 0.22 0.01 0.00 0.00 0.68 0.90 0.17
-3.6: 0.78 0.22 0.01 0.00 0.00 0.40 0.60 0.18
-3.4: 0.36 0.19 0.01 0.00 0.00 0.05 0.20 0.15
-3.2: 0.49 0.29 0.01 0.00 0.00 0.02 0.24 0.24
-3.0: 0.66 0.40 0.01 0.00 0.00 0.01 0.34 0.32
-2.8: 0.56 0.35 0.01 0.00 0.00 0.01 0.28 0.28
-2.6: 0.54 0.35 0.01 0.00 0.00 0.00 0.27 0.27
-2.4: 0.73 0.48 0.01 0.00 0.00 0.01 0.35 0.37
-2.2: 0.77 0.52 0.01 0.00 0.00 0.01 0.38 0.39
-2.0: 0.73 0.50 0.00 0.00 0.00 0.00 0.37 0.36
-1.8: 0.83 0.58 0.00 0.00 0.00 0.01 0.41 0.42
-1.6: 0.89 0.63 0.00 0.00 0.00 0.00 0.45 0.44
-1.4: 0.74 0.53 0.00 0.00 0.00 0.00 0.37 0.37
-1.2: 0.85 0.61 0.00 0.00 0.00 0.00 0.42 0.43
-1.0: 0.83 0.60 0.00 0.00 0.00 0.00 0.42 0.41
-0.8: 0.75 0.55 0.00 0.00 0.00 0.00 0.38 0.37
-0.6: 0.81 0.60 0.00 0.00 0.00 0.00 0.41 0.41
-0.4: 0.75 0.56 0.00 0.00 0.00 0.00 0.38 0.37
-0.2: 0.42 0.32 0.00 0.00 0.00 0.00 0.21 0.21
0.0: 0.17 0.13 0.00 0.00 0.00 0.00 0.08 0.08
0.2: 0.01 0.01 0.00 0.00 0.00 0.00 0.00 0.00
3.0: 0.01 0.00 0.00 0.00 0.00 0.00 0.00 0.01
3.2: 0.22 0.00 0.00 0.00 0.00 0.21 0.00 0.22
3.4: 0.81 0.01 0.00 0.00 0.00 0.78 0.00 0.81
3.6: 0.41 0.00 0.00 0.00 0.00 0.39 0.00 0.41
3.8: 0.01 0.00 0.00 0.00 0.00 0.01 0.00 0.01
4.4: 0.01 0.00 0.00 0.00 0.00 0.00 0.01 0.00
4.6: 0.01 0.00 0.00 0.00 0.00 0.00 0.01 0.00
4.8: 0.05 0.00 0.00 0.00 0.01 0.00 0.04 0.01
5.0: 0.09 0.01 0.00 0.00 0.03 0.00 0.08 0.01
5.2: 0.07 0.01 0.00 0.00 0.02 0.00 0.06 0.00
5.4: 0.09 0.01 0.00 0.00 0.03 0.00 0.07 0.02
5.6: 0.14 0.01 0.00 0.00 0.05 0.00 0.09 0.05
5.8: 0.16 0.01 0.00 0.00 0.05 0.00 0.07 0.09
6.0: 0.13 0.01 0.00 0.00 0.04 0.00 0.09 0.04
6.2: 0.10 0.01 0.00 0.00 0.04 0.00 0.06 0.03
6.4: 0.16 0.01 0.00 0.00 0.06 0.00 0.09 0.08
6.6: 0.21 0.02 0.00 0.00 0.07 0.00 0.12 0.09
6.8: 0.23 0.02 0.00 0.00 0.08 0.00 0.13 0.11
7.0: 0.24 0.03 0.00 0.00 0.08 0.00 0.15 0.09
7.2: 0.19 0.02 0.01 0.00 0.05 0.00 0.07 0.12
7.4: 0.19 0.02 0.01 0.00 0.04 0.00 0.04 0.15
7.6: 0.20 0.02 0.01 0.00 0.03 0.00 0.07 0.13
7.8: 0.17 0.02 0.01 0.00 0.04 0.00 0.05 0.12
8.0: 0.20 0.03 0.01 0.01 0.05 0.00 0.04 0.16
8.2: 0.26 0.04 0.01 0.02 0.02 0.00 0.14 0.12
8.4: 0.33 0.04 0.01 0.04 0.02 0.00 0.16 0.17
8.6: 0.19 0.03 0.01 0.02 0.01 0.00 0.09 0.10
8.8: 0.28 0.03 0.01 0.04 0.01 0.00 0.14 0.13
9.0: 0.25 0.03 0.01 0.04 0.01 0.00 0.14 0.11
9.2: 0.29 0.03 0.01 0.04 0.02 0.00 0.15 0.14
9.4: 0.26 0.03 0.01 0.03 0.01 0.00 0.12 0.14
9.6: 0.33 0.04 0.02 0.05 0.01 0.00 0.14 0.19
9.8: 0.18 0.02 0.01 0.03 0.01 0.00 0.09 0.09
10.0: 0.27 0.03 0.02 0.03 0.00 0.00 0.16 0.12
10.2: 0.45 0.05 0.02 0.06 0.01 0.00 0.23 0.22
10.4: 0.33 0.04 0.02 0.07 0.01 0.00 0.16 0.18
10.6: 0.32 0.04 0.02 0.04 0.01 0.00 0.18 0.15
10.8: 0.46 0.05 0.02 0.05 0.01 0.00 0.23 0.23
11.0: 0.32 0.04 0.02 0.05 0.01 0.00 0.15 0.17
11.2: 0.28 0.03 0.02 0.03 0.01 0.00 0.12 0.15
11.4: 0.23 0.02 0.02 0.03 0.01 0.00 0.15 0.08
11.6: 0.36 0.03 0.03 0.06 0.01 0.00 0.19 0.17
11.8: 0.38 0.04 0.03 0.04 0.02 0.00 0.18 0.20
12.0: 0.38 0.04 0.03 0.05 0.01 0.00 0.18 0.20
12.2: 0.44 0.05 0.04 0.06 0.01 0.00 0.23 0.21
12.4: 0.39 0.04 0.03 0.05 0.01 0.00 0.19 0.20
12.6: 0.54 0.07 0.06 0.06 0.01 0.00 0.26 0.28

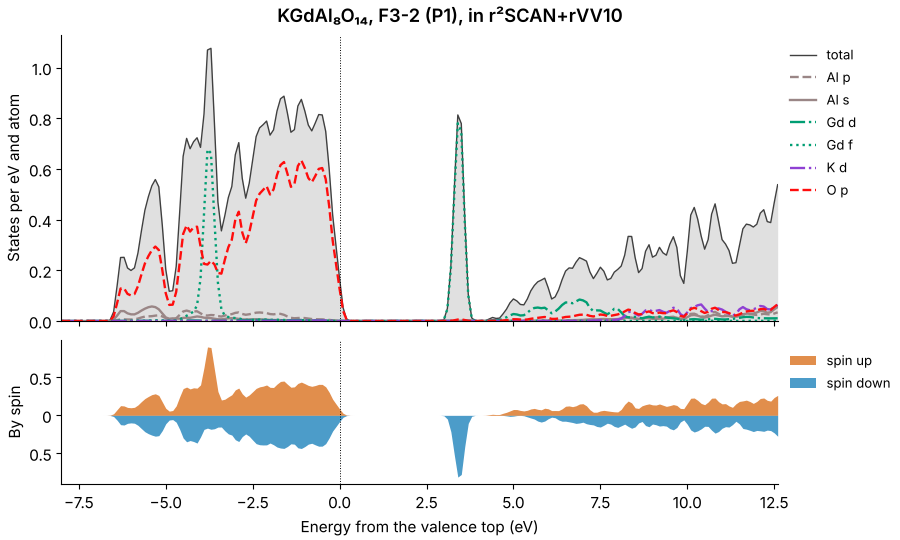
Density of states of F3-2, smeared by 0.1 eV. The gap on the k-mesh is 3.25 eV. The valence top has most weight on O p, and the conduction bottom on Gd f. No bands along a path were calculated for this cell of 48 atoms.

S13, an ordered state, has 48 atoms in the cell that was calculated.
Its relaxation, from the learned potential's structure, with the volume in Å³/atom, the pressure in GPa, the largest force in eV/Å and the energy in meV/atom above the last step's:
11.135 +0.59 0.108 +0.13
11.148 -0.04 0.051 -0.02
11.163 -0.16 0.089 +0.03
11.156 -0.01 0.050 0.00
The relaxation didn't finish. Its last structure:
P-1; a 5.660, b 9.331, c 10.352, α 84.3, β 80.5, γ 84.9
K 2i 0.280 0.924 0.927
Gd 2i 0.713 0.590 0.607
Al 2i 0.646 0.917 0.412
Al 2i 0.008 0.276 0.724
Al 2i 0.813 0.964 0.723
Al 2i 0.210 0.557 0.797
Al 2i 0.164 0.774 0.544
Al 2i 0.836 0.725 0.977
Al 2i 0.485 0.254 0.757
Al 2i 0.679 0.422 0.917
O 2i 0.039 0.087 0.669
O 2i 0.528 0.060 0.724
O 2i 0.823 0.886 0.881
O 2i 0.800 0.765 0.141
O 2i 0.351 0.914 0.522
O 2i 0.315 0.667 0.658
O 2i 0.612 0.611 0.962
O 2i 0.861 0.816 0.618
O 2i 0.265 0.756 0.156
O 2i 0.137 0.650 0.429
O 2i 0.486 0.452 0.779
O 2i 0.952 0.477 0.773
O 2i 0.130 0.635 0.948
O 2i 0.672 0.714 0.391
K has 7 O at 2.61–3.02 Å; Gd has 6 O at 2.30–2.45 Å; Al has 4 to 6 O at 1.72–2.03 Å.
By those neighbours, the K polyhedra share corners and edges with one another and form chains; no two Gd share an anion; the Al polyhedra share corners and edges with one another and form a three-dimensional network. All the bonds between cations and anions together form a three-dimensional network.

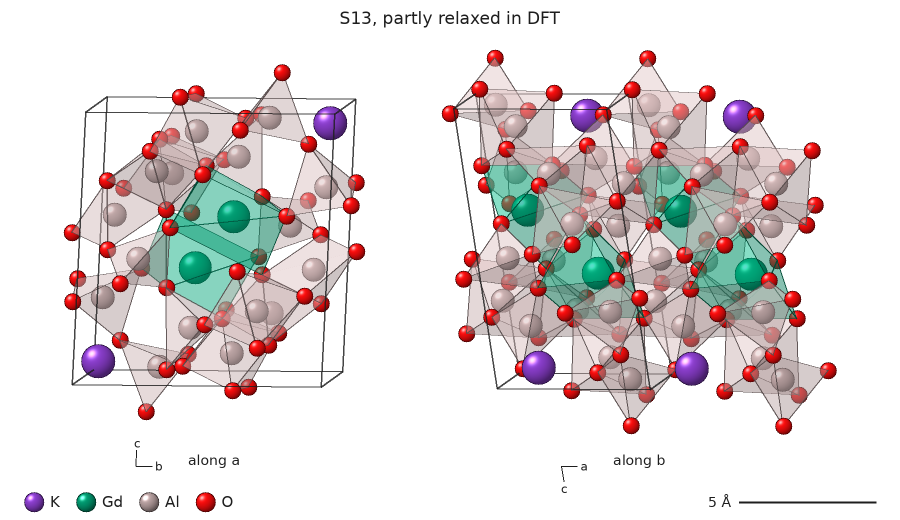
S13, partly relaxed in DFT, seen along a (left) and along b (right), with its conventional cell outlined. Polyhedra are drawn round Gd and Al, and the bonds of K are left out.

Volume 11.15 Å³/atom. Energy +10.4 meV/atom above DFT's lowest, where the learned potential had +9.1 above its own lowest of these.
On the final k-mesh, 3×2×2, the largest force is 0.027 eV/Å.
The gap is 3.92 eV, and the smallest direct one 3.93 eV.
The valence top lies at k = (0.000, 0.500, 0.500) in the calculated cell's axes in the up spin, and is 98% O p. Its inverse masses along x, y and z are 0.18, 0.32 and 0.24 per electron mass.
The conduction bottom lies at k = (0.000, 0.000, 0.000) in the calculated cell's axes in the down spin, and is 97% Gd f. Its inverse masses along x, y and z are 0.10, 0.07 and 0.06 per electron mass.
The net moment's size is 14.00 μB for the 48 atoms, with Gd 6.43 in the atoms' spheres.
The relaxation and the bands in r²SCAN+rVV10 took 2259 s on 60 CPU cores (AMD EPYC).
The density of states per eV and atom, smeared by 0.1 eV, against the energy in eV from the valence top. An orbital's share counts only what lies in the atoms' spheres. Energies with no states are left out. Columns: total, O p, Al s, K d, Gd d, Gd f, up, down.
-6.4: 0.02 0.01 0.00 0.00 0.00 0.00 0.01 0.01
-6.2: 0.11 0.06 0.02 0.00 0.00 0.00 0.06 0.05
-6.0: 0.23 0.12 0.03 0.00 0.00 0.00 0.12 0.12
-5.8: 0.32 0.16 0.04 0.00 0.00 0.00 0.16 0.15
-5.6: 0.47 0.24 0.06 0.00 0.00 0.00 0.24 0.23
-5.4: 0.42 0.22 0.05 0.00 0.00 0.00 0.21 0.21
-5.2: 0.41 0.22 0.04 0.00 0.00 0.00 0.21 0.21
-5.0: 0.28 0.15 0.03 0.00 0.00 0.00 0.14 0.14
-4.8: 0.34 0.18 0.02 0.00 0.00 0.00 0.18 0.16
-4.6: 0.52 0.28 0.02 0.00 0.00 0.00 0.27 0.26
-4.4: 0.44 0.24 0.01 0.00 0.00 0.00 0.22 0.22
-4.2: 0.54 0.30 0.02 0.00 0.00 0.01 0.27 0.26
-4.0: 0.53 0.29 0.02 0.00 0.00 0.01 0.27 0.27
-3.8: 0.49 0.27 0.01 0.00 0.00 0.01 0.26 0.23
-3.6: 0.51 0.28 0.01 0.00 0.00 0.03 0.27 0.24
-3.4: 0.60 0.31 0.01 0.00 0.00 0.09 0.35 0.26
-3.2: 1.01 0.33 0.01 0.00 0.00 0.47 0.76 0.25
-3.0: 1.08 0.35 0.01 0.00 0.00 0.51 0.79 0.28
-2.8: 0.68 0.34 0.01 0.00 0.00 0.14 0.41 0.28
-2.6: 0.65 0.39 0.01 0.00 0.00 0.05 0.34 0.31
-2.4: 0.71 0.45 0.01 0.00 0.00 0.03 0.36 0.35
-2.2: 0.78 0.51 0.00 0.00 0.00 0.02 0.40 0.38
-2.0: 0.75 0.50 0.00 0.00 0.01 0.01 0.37 0.38
-1.8: 0.86 0.58 0.00 0.00 0.01 0.01 0.43 0.43
-1.6: 0.79 0.55 0.00 0.00 0.00 0.01 0.40 0.39
-1.4: 0.92 0.64 0.00 0.00 0.00 0.01 0.46 0.46
-1.2: 0.92 0.66 0.00 0.00 0.00 0.01 0.47 0.45
-1.0: 0.87 0.63 0.00 0.00 0.00 0.00 0.44 0.43
-0.8: 0.78 0.57 0.00 0.00 0.00 0.00 0.39 0.39
-0.6: 0.63 0.47 0.00 0.00 0.00 0.00 0.32 0.31
-0.4: 0.60 0.45 0.00 0.00 0.00 0.00 0.30 0.30
-0.2: 0.48 0.36 0.00 0.00 0.00 0.00 0.24 0.23
0.0: 0.19 0.15 0.00 0.00 0.00 0.00 0.10 0.09
0.2: 0.01 0.01 0.00 0.00 0.00 0.00 0.00 0.00
3.8: 0.07 0.00 0.00 0.00 0.00 0.06 0.00 0.07
4.0: 0.56 0.00 0.00 0.00 0.00 0.53 0.00 0.56
4.2: 0.77 0.01 0.00 0.00 0.00 0.73 0.00 0.77
4.4: 0.08 0.00 0.00 0.00 0.00 0.07 0.01 0.07
4.6: 0.05 0.00 0.00 0.00 0.01 0.00 0.05 0.00
4.8: 0.05 0.01 0.00 0.00 0.01 0.00 0.05 0.00
5.0: 0.01 0.00 0.00 0.00 0.00 0.00 0.00 0.01
5.2: 0.02 0.00 0.00 0.00 0.00 0.00 0.00 0.02
5.4: 0.12 0.01 0.00 0.00 0.03 0.00 0.06 0.06
5.6: 0.15 0.01 0.00 0.00 0.05 0.00 0.13 0.01
5.8: 0.03 0.00 0.00 0.00 0.01 0.00 0.03 0.00
6.0: 0.05 0.01 0.00 0.00 0.01 0.00 0.02 0.03
6.2: 0.14 0.01 0.00 0.00 0.04 0.00 0.05 0.10
6.4: 0.16 0.01 0.00 0.00 0.05 0.00 0.06 0.10
6.6: 0.10 0.01 0.00 0.00 0.02 0.00 0.08 0.02
6.8: 0.21 0.02 0.01 0.00 0.04 0.00 0.12 0.08
7.0: 0.17 0.02 0.00 0.00 0.04 0.00 0.11 0.06
7.2: 0.18 0.02 0.00 0.00 0.04 0.00 0.09 0.10
7.4: 0.20 0.02 0.00 0.00 0.05 0.00 0.12 0.09
7.6: 0.22 0.02 0.01 0.00 0.05 0.00 0.11 0.12
7.8: 0.21 0.03 0.01 0.00 0.05 0.00 0.11 0.10
8.0: 0.28 0.03 0.01 0.01 0.05 0.00 0.13 0.14
8.2: 0.31 0.04 0.01 0.02 0.04 0.00 0.15 0.16
8.4: 0.32 0.04 0.01 0.03 0.03 0.00 0.13 0.18
8.6: 0.34 0.04 0.01 0.03 0.04 0.00 0.17 0.17
8.8: 0.32 0.04 0.01 0.03 0.03 0.00 0.14 0.18
9.0: 0.34 0.04 0.01 0.03 0.03 0.00 0.15 0.19
9.2: 0.38 0.05 0.01 0.03 0.02 0.00 0.22 0.16
9.4: 0.44 0.06 0.02 0.03 0.03 0.00 0.21 0.22
9.6: 0.36 0.05 0.01 0.03 0.03 0.00 0.14 0.22
9.8: 0.36 0.05 0.02 0.03 0.02 0.00 0.17 0.19
10.0: 0.30 0.04 0.02 0.02 0.02 0.00 0.14 0.16
10.2: 0.34 0.04 0.02 0.02 0.02 0.00 0.18 0.16
10.4: 0.36 0.05 0.02 0.03 0.02 0.00 0.17 0.18
10.6: 0.31 0.04 0.02 0.03 0.01 0.00 0.14 0.17
10.8: 0.32 0.04 0.02 0.03 0.01 0.00 0.16 0.15
11.0: 0.30 0.04 0.02 0.03 0.01 0.00 0.15 0.16
11.2: 0.38 0.05 0.03 0.05 0.01 0.00 0.19 0.18
11.4: 0.35 0.04 0.03 0.05 0.01 0.00 0.17 0.18
11.6: 0.39 0.05 0.03 0.06 0.01 0.00 0.21 0.18
11.8: 0.41 0.05 0.03 0.06 0.01 0.00 0.20 0.20
12.0: 0.38 0.05 0.03 0.06 0.01 0.00 0.19 0.20
12.2: 0.45 0.06 0.03 0.07 0.01 0.00 0.24 0.21

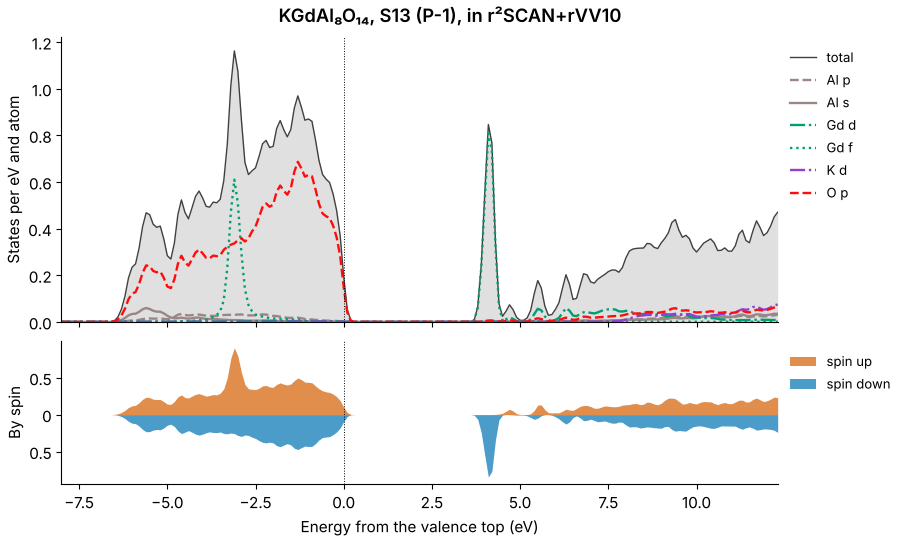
Density of states of S13, smeared by 0.1 eV. The gap on the k-mesh is 3.92 eV. The valence top has most weight on O p, and the conduction bottom on Gd f. No bands along a path were calculated for this cell of 48 atoms.

S16, an ordered state, has 24 atoms in the cell that was calculated.
Its relaxation, from the learned potential's structure, with the volume in Å³/atom, the pressure in GPa, the largest force in eV/Å and the energy in meV/atom above the last step's:
9.608 +0.90 0.086 +0.16
9.647 -0.06 0.045 -0.01
9.650 -0.05 0.102 +0.01
9.645 +0.02 0.075 0.00
The relaxation didn't finish. Its last structure:
Cm; a 5.436, b 15.527, c 6.103, α 90.0, β 116.0, γ 90.0
K 2a 0.636 0.000 0.266
Gd 2a 0.312 0.000 0.697
Al 4b 0.510 0.187 0.001
Al 4b 0.510 0.250 0.504
Al 4b 0.136 0.115 0.254
Al 4b 0.870 0.115 0.737
O 4b 0.377 0.258 0.742
O 4b 0.641 0.257 0.262
O 4b 0.504 0.130 0.507
O 4b 0.017 0.130 0.506
O 4b 0.248 0.119 0.995
O 4b 0.767 0.118 0.997
O 2a 0.156 0.000 0.304
O 2a 0.895 0.000 0.720
K has 11 O at 2.50–2.81 Å; Gd has 4 O at 2.17–2.53 Å; Al has 4 or 6 O at 1.77–2.00 Å.
By those neighbours, the K polyhedra share corners with one another and form chains; no two Gd share an anion; the Al polyhedra share corners and edges with one another and form a three-dimensional network. All the bonds between cations and anions together form a three-dimensional network.

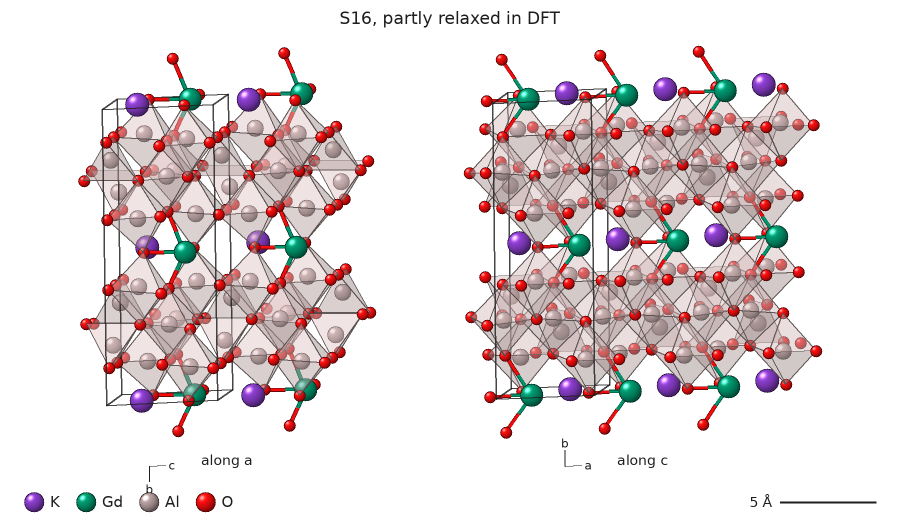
S16, partly relaxed in DFT, seen along a (left) and along c (right), with its conventional cell outlined. Polyhedra are drawn round Al, and the bonds of K are left out.

Volume 9.65 Å³/atom. Energy +1.6 meV/atom above DFT's lowest, where the learned potential had +12.3 above its own lowest of these.
On the final k-mesh, 5×4×3, the largest force is 0.011 eV/Å.
The gap is 3.49 eV, and the smallest direct one 3.52 eV.
The valence top lies at A in the up spin, and is 99% O p. Its inverse masses along x, y and z are 1.40, 0.18 and 0.55 per electron mass.
The conduction bottom lies at L_2 in the down spin, and is 99% Gd f. Its inverse masses along x, y and z are 0.02, 0.00 and 0.01 per electron mass.
The net moment's size is 7.00 μB for the 24 atoms, with Gd 6.43 in the atoms' spheres.
The relaxation and the bands in r²SCAN+rVV10 took 2993 s on 16 CPU cores (AMD EPYC).
The bands nearest the valence top, in eV from it, for the up spin:
Γ: -1.16 -1.03 -0.99 -0.88 -0.75 -0.61 -0.39 -0.23 5.40 5.52 5.76 6.00 6.23 6.51 8.10 8.50
Y: -1.47 -1.10 -1.05 -0.95 -0.76 -0.71 -0.35 -0.30 5.45 5.78 5.91 6.35 6.46 6.82 7.18 8.44
M: -1.44 -1.40 -1.19 -0.94 -0.64 -0.50 -0.09 -0.07 5.29 5.60 5.90 6.07 6.50 7.66 7.69 8.23
A: -1.48 -1.39 -1.27 -1.21 -0.87 -0.69 -0.15 0.00 5.38 5.71 6.02 6.25 6.54 7.33 8.02 8.19
L_2: -1.45 -1.37 -1.14 -1.07 -0.97 -0.93 -0.88 -0.57 5.84 6.20 6.37 6.44 7.22 7.96 8.09 8.87
V_2: -1.52 -1.42 -1.12 -1.05 -1.02 -0.92 -0.84 -0.57 5.83 6.17 6.38 6.39 7.14 7.99 8.12 8.87
0.5 of the way from Γ to Y: -1.36 -1.08 -1.04 -0.92 -0.76 -0.66 -0.37 -0.26 5.42 5.68 5.86 6.17 6.28 6.53 7.84 8.45
0.5 of the way from Y to M: -1.44 -1.24 -1.17 -1.02 -0.70 -0.58 -0.24 -0.20 5.40 5.75 5.88 6.20 6.51 7.17 7.48 8.34
0.5 of the way from M to A: -1.51 -1.45 -1.22 -1.02 -0.74 -0.59 -0.13 -0.03 5.34 5.65 5.96 6.15 6.53 7.41 7.99 8.21
0.5 of the way from A to Γ: -1.40 -1.33 -1.10 -1.07 -0.81 -0.68 -0.29 -0.13 5.41 5.75 5.90 6.24 6.27 6.68 8.24 8.34
0.5 of the way from L_2 to Γ: -1.36 -1.27 -1.08 -0.92 -0.85 -0.73 -0.68 -0.59 5.70 5.99 6.09 6.34 6.63 6.91 8.38 8.46
0.5 of the way from Γ to V_2: -1.34 -1.29 -1.04 -0.91 -0.89 -0.77 -0.69 -0.55 5.66 5.99 6.11 6.32 6.61 6.89 8.39 8.46
The bands nearest the valence top, in eV from it, for the down spin:
Γ: -1.22 -1.16 -0.99 -0.88 -0.79 -0.65 -0.40 -0.24 3.50 3.51 3.55 3.56 3.57 3.59 3.66 5.71
Y: -1.50 -1.26 -1.07 -0.95 -0.81 -0.76 -0.35 -0.31 3.49 3.51 3.55 3.56 3.57 3.60 3.66 6.31
M: -1.45 -1.42 -1.32 -0.97 -0.70 -0.54 -0.11 -0.09 3.50 3.51 3.54 3.56 3.58 3.59 3.67 6.04
A: -1.48 -1.40 -1.34 -1.28 -0.91 -0.72 -0.17 -0.02 3.50 3.51 3.55 3.56 3.58 3.58 3.66 6.23
L_2: -1.43 -1.41 -1.15 -1.11 -1.00 -0.95 -0.90 -0.58 3.49 3.51 3.54 3.54 3.57 3.58 3.59 6.75
V_2: -1.50 -1.44 -1.12 -1.08 -1.05 -0.94 -0.87 -0.60 3.49 3.51 3.54 3.55 3.56 3.58 3.60 6.73
0.5 of the way from Γ to Y: -1.35 -1.23 -1.07 -0.92 -0.80 -0.69 -0.38 -0.27 3.49 3.51 3.55 3.56 3.57 3.60 3.66 5.99
0.5 of the way from Y to M: -1.47 -1.32 -1.24 -1.05 -0.75 -0.62 -0.25 -0.21 3.50 3.51 3.55 3.56 3.58 3.59 3.66 6.22
0.5 of the way from M to A: -1.55 -1.47 -1.33 -1.06 -0.80 -0.62 -0.14 -0.04 3.50 3.51 3.55 3.56 3.58 3.59 3.67 6.13
0.5 of the way from A to Γ: -1.39 -1.38 -1.26 -1.07 -0.85 -0.71 -0.30 -0.14 3.50 3.51 3.55 3.56 3.58 3.59 3.66 6.22
0.5 of the way from L_2 to Γ: -1.44 -1.29 -1.09 -0.96 -0.88 -0.75 -0.70 -0.60 3.49 3.51 3.54 3.55 3.57 3.59 3.61 6.49
0.5 of the way from Γ to V_2: -1.41 -1.30 -1.06 -0.95 -0.90 -0.79 -0.71 -0.56 3.49 3.51 3.54 3.56 3.57 3.58 3.62 6.44
The density of states per eV and atom, smeared by 0.1 eV, against the energy in eV from the valence top. An orbital's share counts only what lies in the atoms' spheres. Energies with no states are left out. Columns: total, O p, Al s, K d, Gd d, Gd f, up, down.
-7.6: 0.03 0.01 0.00 0.00 0.00 0.00 0.01 0.01
-7.4: 0.13 0.06 0.02 0.00 0.00 0.00 0.07 0.07
-7.2: 0.21 0.10 0.03 0.00 0.00 0.00 0.10 0.10
-7.0: 0.27 0.14 0.03 0.00 0.00 0.00 0.14 0.14
-6.8: 0.30 0.16 0.03 0.00 0.00 0.00 0.15 0.15
-6.6: 0.32 0.16 0.04 0.00 0.00 0.00 0.16 0.16
-6.4: 0.38 0.20 0.04 0.00 0.00 0.00 0.19 0.19
-6.2: 0.48 0.25 0.04 0.00 0.00 0.00 0.24 0.24
-6.0: 0.45 0.24 0.03 0.00 0.00 0.00 0.23 0.23
-5.8: 0.35 0.19 0.02 0.00 0.00 0.00 0.17 0.17
-5.6: 0.43 0.24 0.01 0.00 0.00 0.00 0.22 0.22
-5.4: 0.35 0.19 0.01 0.00 0.00 0.00 0.17 0.18
-5.2: 0.30 0.17 0.01 0.00 0.00 0.00 0.16 0.14
-5.0: 0.38 0.21 0.01 0.00 0.00 0.00 0.19 0.19
-4.8: 0.38 0.21 0.01 0.00 0.00 0.00 0.19 0.18
-4.6: 0.28 0.16 0.01 0.00 0.00 0.00 0.14 0.14
-4.4: 0.34 0.20 0.01 0.00 0.00 0.01 0.18 0.16
-4.2: 0.45 0.26 0.01 0.00 0.00 0.01 0.23 0.21
-4.0: 0.49 0.27 0.01 0.00 0.00 0.05 0.28 0.21
-3.8: 0.94 0.36 0.01 0.00 0.00 0.35 0.65 0.28
-3.6: 1.31 0.37 0.01 0.00 0.00 0.70 1.02 0.28
-3.4: 0.85 0.43 0.01 0.00 0.00 0.18 0.50 0.35
-3.2: 0.70 0.44 0.01 0.00 0.00 0.04 0.36 0.34
-3.0: 0.66 0.43 0.00 0.00 0.00 0.02 0.33 0.32
-2.8: 0.66 0.44 0.00 0.00 0.00 0.01 0.33 0.33
-2.6: 0.73 0.49 0.00 0.00 0.00 0.01 0.36 0.36
-2.4: 0.80 0.55 0.00 0.00 0.00 0.01 0.40 0.40
-2.2: 0.81 0.57 0.00 0.00 0.00 0.01 0.40 0.41
-2.0: 0.71 0.50 0.00 0.00 0.00 0.01 0.34 0.36
-1.8: 0.73 0.52 0.00 0.00 0.01 0.01 0.37 0.35
-1.6: 0.62 0.44 0.00 0.00 0.01 0.01 0.31 0.30
-1.4: 0.60 0.43 0.00 0.00 0.01 0.01 0.28 0.32
-1.2: 0.47 0.34 0.00 0.00 0.00 0.01 0.24 0.23
-1.0: 0.63 0.46 0.00 0.00 0.00 0.00 0.31 0.31
-0.8: 0.54 0.40 0.00 0.00 0.00 0.00 0.27 0.26
-0.6: 0.48 0.36 0.00 0.00 0.00 0.00 0.25 0.23
-0.4: 0.26 0.20 0.00 0.00 0.00 0.00 0.13 0.13
-0.2: 0.14 0.11 0.00 0.00 0.00 0.00 0.07 0.07
0.0: 0.03 0.03 0.00 0.00 0.00 0.00 0.02 0.02
3.4: 0.39 0.00 0.00 0.00 0.00 0.37 0.00 0.39
3.6: 0.98 0.01 0.00 0.00 0.00 0.93 0.00 0.98
3.8: 0.08 0.00 0.00 0.00 0.00 0.08 0.00 0.08
5.2: 0.01 0.00 0.00 0.00 0.00 0.00 0.01 0.00
5.4: 0.05 0.00 0.00 0.00 0.02 0.00 0.05 0.00
5.6: 0.09 0.01 0.00 0.00 0.04 0.00 0.09 0.00
5.8: 0.14 0.01 0.00 0.00 0.06 0.00 0.14 0.00
6.0: 0.18 0.02 0.00 0.00 0.07 0.00 0.18 0.01
6.2: 0.26 0.02 0.00 0.00 0.10 0.00 0.20 0.06
6.4: 0.29 0.03 0.01 0.00 0.10 0.00 0.20 0.09
6.6: 0.20 0.02 0.00 0.01 0.06 0.00 0.08 0.12
6.8: 0.23 0.02 0.01 0.01 0.07 0.00 0.07 0.16
7.0: 0.22 0.02 0.01 0.00 0.07 0.00 0.06 0.16
7.2: 0.27 0.03 0.01 0.00 0.09 0.00 0.05 0.22
7.4: 0.19 0.02 0.01 0.00 0.05 0.00 0.03 0.16
7.6: 0.17 0.02 0.01 0.01 0.03 0.00 0.06 0.11
7.8: 0.13 0.02 0.01 0.00 0.02 0.00 0.05 0.08
8.0: 0.14 0.02 0.01 0.00 0.01 0.00 0.07 0.07
8.2: 0.23 0.04 0.01 0.01 0.02 0.00 0.12 0.12
8.4: 0.28 0.04 0.02 0.01 0.02 0.00 0.15 0.13
8.6: 0.25 0.03 0.01 0.02 0.01 0.00 0.12 0.13
8.8: 0.29 0.04 0.02 0.03 0.01 0.00 0.15 0.15
9.0: 0.25 0.03 0.01 0.02 0.01 0.00 0.12 0.13
9.2: 0.12 0.01 0.01 0.01 0.01 0.00 0.04 0.08
9.4: 0.21 0.03 0.02 0.01 0.01 0.00 0.11 0.10
9.6: 0.25 0.03 0.02 0.02 0.01 0.00 0.12 0.14
9.8: 0.25 0.03 0.02 0.02 0.01 0.00 0.13 0.12
10.0: 0.28 0.03 0.03 0.04 0.01 0.00 0.13 0.14
10.2: 0.34 0.04 0.04 0.05 0.01 0.00 0.17 0.17
10.4: 0.37 0.04 0.04 0.07 0.01 0.00 0.19 0.18
10.6: 0.44 0.05 0.04 0.10 0.01 0.00 0.22 0.22
10.8: 0.41 0.04 0.04 0.11 0.01 0.00 0.21 0.20
11.0: 0.35 0.04 0.03 0.09 0.01 0.00 0.18 0.17
11.2: 0.26 0.03 0.02 0.06 0.01 0.00 0.10 0.15
11.4: 0.27 0.03 0.03 0.05 0.01 0.00 0.15 0.12
11.6: 0.40 0.04 0.03 0.07 0.01 0.00 0.21 0.19
11.8: 0.51 0.06 0.05 0.08 0.01 0.00 0.25 0.26
12.0: 0.42 0.06 0.04 0.05 0.01 0.00 0.20 0.22
12.2: 0.44 0.06 0.05 0.04 0.01 0.00 0.22 0.22
12.4: 0.47 0.07 0.05 0.04 0.01 0.00 0.23 0.24

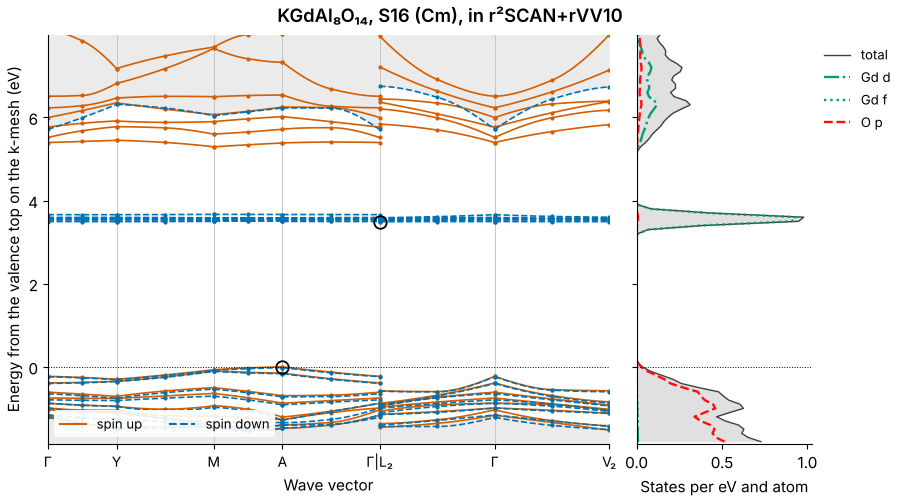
Bands and density of states of S16, in its cell of 24 atoms. The gap is 3.49 eV and indirect. The valence top lies at A with most weight on O p, and the conduction bottom at L₂ with most on Gd f. Dots are calculated levels and lines join them in order of energy; only 16 bands round the valence top were kept for each spin, and any others lie in the grey areas. Rings mark the band edges.

S34, an ordered state, has 24 atoms in the cell that was calculated.
Relaxed:
C2/m; a 5.312, b 9.125, c 12.325, α 90.0, β 100.1, γ 90.0
K 2d 0.500 0.000 0.500
Gd 2a 0.000 0.000 0.000
Al 8j 0.475 0.667 0.362
Al 8j 0.439 0.169 0.845
O 8j 0.354 0.685 0.107
O 4i 0.413 0.000 0.114
O 8j 0.355 0.194 0.700
O 4i 0.918 0.000 0.673
O 4h 0.500 0.697 0.500
K has 12 O at 2.76–3.24 Å; Gd has 6 O at 2.35–2.39 Å; Al has 4 O at 1.70–1.80 Å.
By those neighbours, the K polyhedra share edges with one another and form sheets; no two Gd share an anion; the Al polyhedra share corners with one another and form sheets. All the bonds between cations and anions together form a three-dimensional network.
Volume 12.25 Å³/atom. Energy +26.2 meV/atom above DFT's lowest, where the learned potential had +18.3 above its own lowest of these.
On the final k-mesh, 5×5×2, the largest force is 0.013 eV/Å.
The gap is 3.38 eV, and direct to within 0.005 eV.
The valence top lies at Γ in the up spin, and is 98% O p. Its inverse masses along x, y and z are 0.69, 0.02 and 0.02 per electron mass.
The conduction bottom lies at Y in the down spin, and is 100% Gd f. Its inverse masses along x, y and z are 0.01, 0.01 and 0.00 per electron mass.
The net moment's size is 7.00 μB for the 24 atoms, with Gd 6.43 in the atoms' spheres.
The relaxation and the bands in r²SCAN+rVV10 took 2326 s on 16 CPU cores (AMD EPYC).

S7, an ordered state, has 24 atoms in the cell that was calculated.
Its relaxation, from the learned potential's structure, with the volume in Å³/atom, the pressure in GPa, the largest force in eV/Å and the energy in meV/atom above the last step's:
12.765 +0.47 0.111 +0.18
12.771 +0.02 0.036 0.00
Relaxed:
C2; a 12.923, b 9.007, c 5.515, α 90.0, β 107.3, γ 90.0
K 2b 0.000 0.694 0.500
Gd 2a 0.000 0.322 0.000
Al 4c 0.166 0.585 0.040
Al 4c 0.836 0.412 0.458
Al 4c 0.379 0.444 0.993
Al 4c 0.621 0.560 0.506
O 4c 0.309 0.560 0.159
O 4c 0.890 0.520 0.729
O 4c 0.884 0.242 0.602
O 2b 0.000 0.979 0.500
O 2a 0.000 0.039 0.000
O 4c 0.883 0.445 0.194
O 4c 0.129 0.761 0.934
O 4c 0.305 0.454 0.657
K has 7 O at 2.55–2.94 Å; Gd has 7 O at 2.37–2.55 Å; Al has 4 O at 1.71–1.82 Å.
By those neighbours, no two K share an anion; no two Gd share an anion; the Al polyhedra share corners with one another and form a three-dimensional network. All the bonds between cations and anions together form a three-dimensional network.

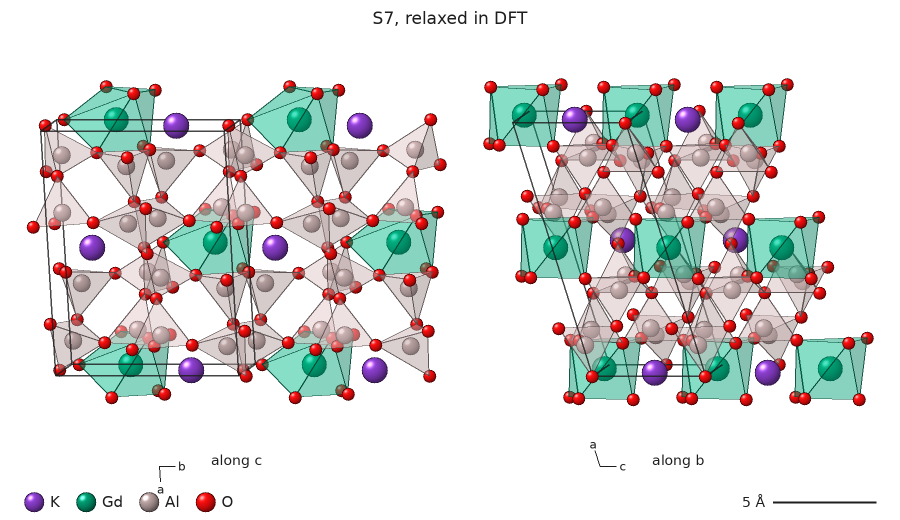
S7, relaxed in DFT, seen along c (left) and along b (right), with its conventional cell outlined. Polyhedra are drawn round Gd and Al, and the bonds of K are left out.

S8, an ordered state, has 48 atoms in the cell that was calculated.
Its relaxation, from the learned potential's structure, with the volume in Å³/atom, the pressure in GPa, the largest force in eV/Å and the energy in meV/atom above the last step's:
10.952 +0.80 0.122 +0.21
10.994 -0.01 0.010 0.00
Relaxed:
P-6; a 4.847, b 4.847, c 25.937, α 90.0, β 90.0, γ 120.0
K 1f 0.667 0.333 0.500
K 1c 0.333 0.667 0.000
Gd 2i 0.667 0.333 0.250
Al 2g 0.000 0.000 0.066
Al 2g 0.000 0.000 0.317
Al 2g 0.000 0.000 0.183
Al 2g 0.000 0.000 0.434
Al 2i 0.667 0.333 0.126
Al 2h 0.333 0.667 0.369
Al 2h 0.333 0.667 0.132
Al 2i 0.667 0.333 0.372
O 1b 0.000 0.000 0.500
O 2g 0.000 0.000 0.250
O 6l 0.334 0.994 0.093
O 6l 0.991 0.633 0.326
O 6l 0.643 0.011 0.174
O 6l 0.001 0.338 0.407
O 1a 0.000 0.000 0.000
K has 9 O at 2.80–2.90 Å; Gd has 9 O at 2.48–2.80 Å; Al has 4 or 6 O at 1.72–1.95 Å.
By those neighbours, the K polyhedra share corners with one another and form sheets; the Gd polyhedra share corners with one another and form sheets; the Al polyhedra share corners and edges with one another and form a three-dimensional network. All the bonds between cations and anions together form a three-dimensional network.

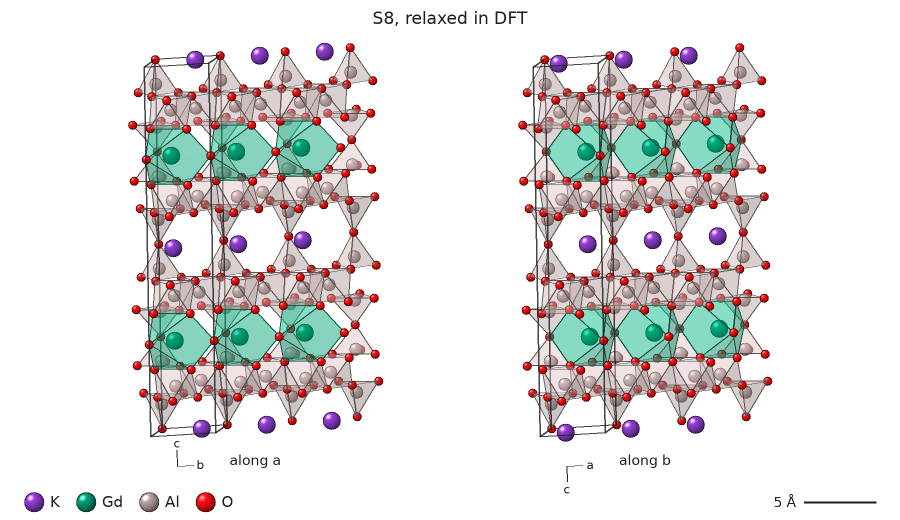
S8, relaxed in DFT, seen along a (left) and along b (right), with its conventional cell outlined. Polyhedra are drawn round Gd and Al, and the bonds of K are left out.

Volume 10.99 Å³/atom. Energy +6.4 meV/atom above DFT's lowest, where the learned potential had +5.8 above its own lowest of these.
On the final k-mesh, 3×3×1, the largest force is 0.009 eV/Å.
The gap is 3.33 eV, and the smallest direct one 3.33 eV.
The valence top lies at k = (0.000, 0.000, 0.000) in the calculated cell's axes in the up spin, and is 98% O p, 2-fold degenerate or nearly so. Its inverse masses along x, y and z, as a mean over those bands, are 0.68, 0.68 and 0.08 per electron mass.
The conduction bottom lies at k = (0.000, 0.000, 0.000) in the calculated cell's axes in the down spin, and is 100% Gd f, 2-fold degenerate or nearly so. Its inverse masses along x, y and z, as a mean over those bands, are 0.04, 0.04 and 0.00 per electron mass.
The net moment's size is 14.00 μB for the 48 atoms, with Gd 6.43 in the atoms' spheres.
The relaxation and the bands in r²SCAN+rVV10 took 1163 s on 60 CPU cores (AMD EPYC).
The density of states per eV and atom, smeared by 0.1 eV, against the energy in eV from the valence top. An orbital's share counts only what lies in the atoms' spheres. Energies with no states are left out. Columns: total, O p, Al s, K d, Gd d, Gd f, up, down.
-6.4: 0.06 0.03 0.01 0.00 0.00 0.00 0.04 0.03
-6.2: 0.25 0.13 0.04 0.00 0.00 0.00 0.12 0.13
-6.0: 0.25 0.13 0.03 0.00 0.00 0.00 0.13 0.12
-5.8: 0.20 0.10 0.03 0.00 0.00 0.00 0.10 0.10
-5.6: 0.31 0.16 0.04 0.00 0.00 0.00 0.16 0.15
-5.4: 0.47 0.24 0.05 0.00 0.00 0.00 0.25 0.22
-5.2: 0.67 0.35 0.07 0.00 0.00 0.00 0.34 0.33
-5.0: 0.36 0.19 0.03 0.00 0.00 0.00 0.17 0.19
-4.8: 0.08 0.04 0.01 0.00 0.00 0.00 0.04 0.04
-4.6: 0.28 0.15 0.01 0.00 0.00 0.00 0.17 0.12
-4.4: 0.61 0.32 0.01 0.00 0.00 0.02 0.33 0.28
-4.2: 0.74 0.39 0.01 0.00 0.00 0.04 0.38 0.36
-4.0: 0.72 0.35 0.02 0.00 0.00 0.10 0.37 0.35
-3.8: 1.00 0.23 0.01 0.00 0.00 0.60 0.82 0.18
-3.6: 0.93 0.22 0.01 0.00 0.00 0.55 0.77 0.16
-3.4: 0.26 0.13 0.00 0.00 0.00 0.05 0.15 0.11
-3.2: 0.55 0.33 0.01 0.00 0.00 0.02 0.28 0.27
-3.0: 0.52 0.32 0.01 0.00 0.00 0.01 0.27 0.25
-2.8: 0.59 0.37 0.01 0.00 0.00 0.01 0.29 0.30
-2.6: 0.63 0.40 0.01 0.00 0.00 0.01 0.32 0.32
-2.4: 0.60 0.39 0.01 0.00 0.00 0.00 0.28 0.31
-2.2: 0.78 0.52 0.01 0.00 0.00 0.01 0.40 0.38
-2.0: 0.76 0.51 0.00 0.00 0.00 0.00 0.37 0.39
-1.8: 0.86 0.60 0.00 0.00 0.00 0.01 0.43 0.43
-1.6: 0.89 0.63 0.00 0.00 0.00 0.00 0.45 0.44
-1.4: 0.67 0.48 0.00 0.00 0.00 0.00 0.34 0.33
-1.2: 0.75 0.53 0.00 0.00 0.00 0.00 0.36 0.38
-1.0: 1.00 0.72 0.00 0.00 0.00 0.00 0.51 0.49
-0.8: 0.74 0.55 0.00 0.00 0.00 0.00 0.38 0.37
-0.6: 0.77 0.56 0.00 0.00 0.00 0.00 0.39 0.38
-0.4: 0.82 0.61 0.00 0.00 0.00 0.00 0.41 0.41
-0.2: 0.65 0.49 0.00 0.00 0.00 0.00 0.33 0.32
0.0: 0.17 0.13 0.00 0.00 0.00 0.00 0.09 0.08
0.2: 0.01 0.01 0.00 0.00 0.00 0.00 0.00 0.00
3.2: 0.11 0.00 0.00 0.00 0.00 0.11 0.00 0.11
3.4: 0.74 0.00 0.00 0.00 0.00 0.71 0.00 0.74
3.6: 0.58 0.01 0.00 0.00 0.00 0.56 0.00 0.58
3.8: 0.02 0.00 0.00 0.00 0.00 0.02 0.00 0.02
4.4: 0.01 0.00 0.00 0.00 0.00 0.00 0.01 0.00
4.6: 0.01 0.00 0.00 0.00 0.00 0.00 0.01 0.00
4.8: 0.04 0.00 0.00 0.00 0.01 0.00 0.03 0.00
5.0: 0.04 0.00 0.00 0.00 0.01 0.00 0.02 0.01
5.2: 0.12 0.01 0.00 0.00 0.04 0.00 0.11 0.01
5.4: 0.04 0.00 0.00 0.00 0.01 0.00 0.03 0.01
5.6: 0.17 0.01 0.00 0.00 0.06 0.00 0.14 0.04
5.8: 0.11 0.01 0.00 0.00 0.04 0.00 0.08 0.03
6.0: 0.24 0.02 0.00 0.00 0.08 0.00 0.12 0.12
6.2: 0.07 0.01 0.00 0.00 0.03 0.00 0.06 0.02
6.4: 0.13 0.01 0.00 0.00 0.05 0.00 0.04 0.08
6.6: 0.20 0.01 0.00 0.00 0.07 0.00 0.10 0.10
6.8: 0.20 0.02 0.00 0.00 0.08 0.00 0.13 0.07
7.0: 0.30 0.03 0.00 0.00 0.10 0.00 0.17 0.12
7.2: 0.25 0.03 0.01 0.00 0.05 0.00 0.11 0.14
7.4: 0.22 0.02 0.01 0.01 0.04 0.00 0.08 0.14
7.6: 0.20 0.02 0.01 0.01 0.04 0.00 0.03 0.17
7.8: 0.13 0.02 0.01 0.00 0.02 0.00 0.07 0.06
8.0: 0.24 0.03 0.01 0.00 0.06 0.00 0.05 0.18
8.2: 0.14 0.02 0.01 0.00 0.02 0.00 0.05 0.09
8.4: 0.17 0.03 0.01 0.00 0.01 0.00 0.10 0.08
8.6: 0.15 0.03 0.01 0.01 0.01 0.00 0.09 0.07
8.8: 0.26 0.03 0.01 0.03 0.02 0.00 0.13 0.13
9.0: 0.35 0.04 0.02 0.04 0.02 0.00 0.19 0.16
9.2: 0.23 0.02 0.01 0.02 0.01 0.00 0.11 0.12
9.4: 0.32 0.04 0.01 0.04 0.02 0.00 0.16 0.16
9.6: 0.32 0.04 0.01 0.05 0.01 0.00 0.14 0.18
9.8: 0.27 0.03 0.01 0.04 0.01 0.00 0.11 0.15
10.0: 0.21 0.02 0.01 0.03 0.00 0.00 0.12 0.09
10.2: 0.23 0.02 0.01 0.02 0.00 0.00 0.11 0.12
10.4: 0.56 0.07 0.03 0.08 0.01 0.00 0.29 0.27
10.6: 0.40 0.05 0.02 0.05 0.01 0.00 0.23 0.17
10.8: 0.31 0.04 0.01 0.05 0.01 0.00 0.17 0.14
11.0: 0.47 0.06 0.02 0.06 0.01 0.00 0.17 0.30
11.2: 0.13 0.01 0.01 0.03 0.00 0.00 0.06 0.06
11.4: 0.33 0.03 0.03 0.05 0.01 0.00 0.22 0.11
11.6: 0.39 0.04 0.03 0.04 0.02 0.00 0.19 0.20
11.8: 0.40 0.04 0.03 0.06 0.02 0.00 0.20 0.20
12.0: 0.36 0.03 0.03 0.08 0.01 0.00 0.14 0.22
12.2: 0.19 0.02 0.02 0.02 0.01 0.00 0.12 0.07
12.4: 0.42 0.05 0.04 0.05 0.01 0.00 0.23 0.19
12.6: 0.50 0.06 0.05 0.06 0.01 0.00 0.24 0.26

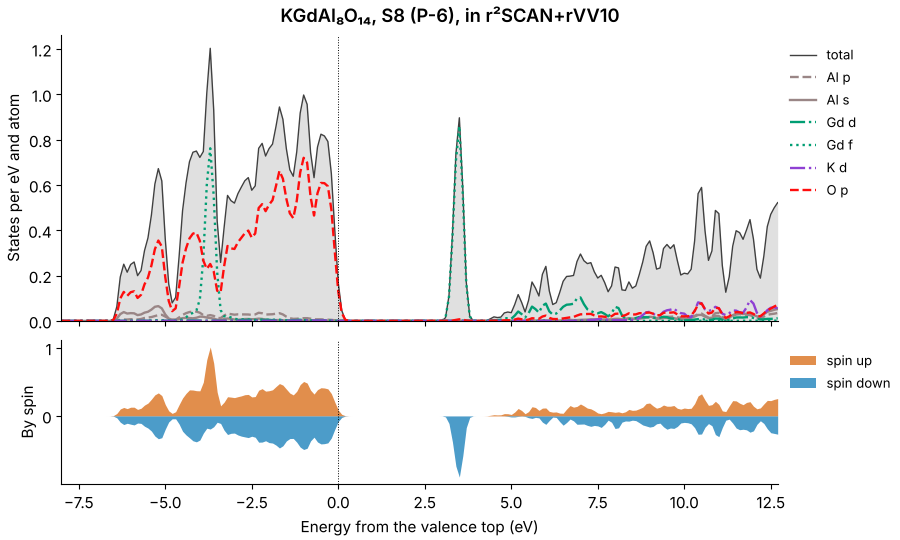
Density of states of S8, smeared by 0.1 eV. The gap on the k-mesh is 3.33 eV. The valence top has most weight on O p, and the conduction bottom on Gd f. No bands along a path were calculated for this cell of 48 atoms.
